# The orderings of TaVCu18As3PO24 on framework F4

The nominal charges in TaVCu18As3PO24 are Ta +5, V +5, Cu +1, As +5, P +5 and O -2. This lists ways in which its elements can be arranged on one framework, each relaxed, atoms and cell together. These energies come from a learned interatomic potential, not from DFT, and are for static structures at zero pressure.

Framework F4 was taken from state S2102. In its cell of 48 atoms, P, V, As and Ta share sites, which gives 120 arrangements. With the shared sites taken as alike it has space group P1, and 1 symmetry operations map the cell on itself. Symmetry leaves 120 distinct ones, and all were relaxed. In 25 the atoms left the framework as they relaxed.

The mean cell, in Å and degrees: a 5.615, b 8.240, c 13.838, α 93.7, β 85.3, γ 102.8
Its other atoms, in fractional coordinates:
Cu 0.195 0.697 0.291
Cu 0.664 0.841 0.762
Cu 0.030 0.152 0.605
Cu 0.733 0.319 0.186
Cu 0.642 0.198 0.732
Cu 0.291 0.780 0.025
Cu 0.034 0.775 0.853
Cu 0.674 0.851 0.144
Cu 0.043 0.959 0.456
Cu 0.857 0.579 0.601
Cu 0.529 0.183 0.540
Cu 0.462 0.498 0.086
Cu 0.271 0.298 0.253
Cu 0.108 0.160 0.807
Cu 0.511 0.541 0.875
Cu 0.593 0.065 0.929
Cu 0.143 0.375 0.457
Cu 0.558 0.817 0.514
O 0.205 0.945 0.774
O 0.778 0.333 0.440
O 0.846 0.595 0.915
O 0.507 0.321 0.655
O 0.026 0.924 0.597
O 0.665 0.624 0.498
O 0.155 0.218 0.955
O 0.789 0.485 0.097
O 0.857 0.948 0.035
O 0.393 0.435 0.362
O 0.133 0.667 0.676
O 0.586 0.155 0.267
O 0.516 0.819 0.270
O 0.356 0.010 0.037
O 0.473 0.992 0.446
O 0.102 0.382 0.607
O 0.726 0.294 0.946
O 0.760 0.059 0.807
O 0.944 0.013 0.341
O 0.105 0.209 0.149
O 0.876 0.581 0.310
O 0.556 0.622 0.726
O 0.232 0.554 0.005
O 0.184 0.391 0.800
The shared sites:
1 0.916 0.451 0.982
2 0.684 0.493 0.398
3 0.319 0.464 0.692
4 0.250 0.867 0.658
5 0.642 0.007 0.333
6 0.111 0.098 0.047

Each line gives the elements on the shared sites in that order, the space group before relaxing if it isn't P1, the number of arrangements that symmetry makes the same as this one, the relaxed volume in Å³/atom, and the energy in meV per atom above the lowest state of TaVCu18As3PO24 that the search found. These are the 100 lowest of the 120, in no order.

As As Ta As V P, ×1, 13.09, +54.9
P V As As As Ta, ×1, 12.69, +61.1
P Ta As V As As, ×1, 13.17, +70.0, left the framework
V As As As Ta P, ×1, 12.80, +70.9
As P V As Ta As, ×1, 13.00, +49.6
As V As Ta P As, ×1, 14.29, +78.8, left the framework
V As As Ta As P, ×1, 13.55, +72.1, left the framework
P As Ta As As V, ×1, 12.78, +56.3
Ta V As As As P, ×1, 12.72, +67.1
P Ta V As As As, ×1, 13.01, +59.6
As P As V Ta As, ×1, 12.84, +72.5, left the framework
Ta As As As P V, ×1, 12.90, +68.0
P As As Ta V As, ×1, 13.59, +63.0, left the framework
As As V P As Ta, ×1, 12.65, +86.6
V As P As As Ta, ×1, 13.00, +60.5
P Ta As As V As, ×1, 12.89, +72.8
As P Ta As As V, ×1, 12.70, +56.9
As V As P Ta As, ×1, 13.49, +81.5
As P As Ta V As, ×1, 13.37, +70.6, left the framework
As As V As P Ta, ×1, 12.71, +49.1
V Ta As As As P, ×1, 12.81, +83.9
As As Ta V As P, ×1, 13.16, +56.2
Ta As P As V As, ×1, 13.32, +63.1
As As As V P Ta, ×1, 13.55, +90.4
P As V As Ta As, ×1, 12.65, +49.8
V P Ta As As As, ×1, 12.84, +70.3
P As As V As Ta, ×1, 13.29, +87.8, left the framework
As V As P As Ta, ×1, 13.25, +90.9
As As P Ta As V, ×1, 13.88, +76.0, left the framework
Ta As V As As P, ×1, 12.77, +69.2
V As P As Ta As, ×1, 13.10, +70.2
As As P As Ta V, ×1, 12.81, +71.4
Ta P As As As V, ×1, 12.90, +67.1
P As V As As Ta, ×1, 12.84, +44.9
V As P Ta As As, ×1, 13.10, +76.3, left the framework
As As Ta P As V, ×1, 12.74, +82.9
Ta As As V As P, ×1, 13.31, +51.2, left the framework
Ta V P As As As, ×1, 13.94, +52.6, left the framework
As P As As V Ta, ×1, 12.89, +60.4
As P V As As Ta, ×1, 12.71, +46.5
As Ta V As P As, ×1, 13.06, +78.9
As As Ta As P V, ×1, 13.10, +63.9
P V As As Ta As, ×1, 12.63, +68.8
V Ta P As As As, ×1, 13.35, +62.6
P As As As V Ta, ×1, 12.72, +67.6
As V Ta As As P, ×1, 13.02, +57.4
As Ta As P V As, ×1, 13.47, +89.9
P V As Ta As As, ×1, 13.66, +66.2, left the framework
As P As V As Ta, ×1, 13.38, +90.1
Ta As As As V P, ×1, 12.79, +66.4
As Ta P As As V, ×1, 13.11, +61.1
As Ta As V P As, ×1, 12.99, +71.5, left the framework
V As Ta As P As, ×1, 13.17, +56.4
As V As As P Ta, ×1, 12.82, +74.9
Ta As As V P As, ×1, 13.39, +51.1, left the framework
As P As As Ta V, ×1, 12.76, +70.7
Ta As P As As V, ×1, 13.51, +67.4
As Ta As As V P, ×1, 13.00, +62.3
V P As Ta As As, ×1, 13.03, +68.1, left the framework
P As Ta V As As, ×1, 12.91, +69.4
As As P As V Ta, ×1, 13.06, +72.6
As As As V Ta P, ×1, 13.34, +80.4, left the framework
As V P As Ta As, ×1, 12.78, +72.8
Ta As V As P As, ×1, 12.85, +71.9
P Ta As As As V, ×1, 13.11, +66.8
As P Ta As V As, ×1, 13.00, +59.5
As V P Ta As As, ×1, 14.08, +89.9
As P As Ta As V, ×1, 13.34, +70.9, left the framework
As As V As Ta P, ×1, 13.05, +48.5
V P As As Ta As, ×1, 12.72, +70.2
As As P V As Ta, ×1, 13.52, +83.9
P As Ta As V As, ×1, 13.02, +57.2
As Ta As V As P, ×1, 13.17, +50.3, left the framework
V As Ta As As P, ×1, 12.94, +62.0
P As As Ta As V, ×1, 13.73, +63.9, left the framework
P As As As Ta V, ×1, 12.63, +68.3
As V Ta As P As, ×1, 13.06, +55.5
V As As As P Ta, ×1, 12.95, +75.8
As Ta V As As P, ×1, 13.09, +61.6
As P Ta V As As, ×1, 13.50, +65.1
As As As Ta V P, ×1, 13.58, +75.1, left the framework
Ta V As As P As, ×1, 12.79, +69.6
As Ta P As V As, ×1, 13.45, +60.6
Ta P As V As As, ×1, 13.61, +62.0, left the framework
P V Ta As As As, ×1, 12.93, +53.3
As As P V Ta As, ×1, 13.15, +86.3
As V As As Ta P, ×1, 12.91, +59.9
V As As Ta P As, ×1, 13.10, +70.2, left the framework
As As As Ta P V, ×1, 13.75, +72.2, left the framework
As V As Ta As P, ×1, 13.70, +77.8, left the framework
Ta P V As As As, ×1, 12.82, +66.6
Ta P As As V As, ×1, 12.79, +67.5
As V P As As Ta, ×1, 13.13, +54.3
As As Ta P V As, ×1, 12.84, +80.5
As Ta As As P V, ×1, 12.95, +82.9
As Ta P V As As, ×1, 13.27, +80.4
V P As As As Ta, ×1, 12.98, +82.9
V Ta As As P As, ×1, 12.90, +84.4
As As Ta V P As, ×1, 13.37, +84.1
As As P Ta V As, ×1, 13.44, +86.5

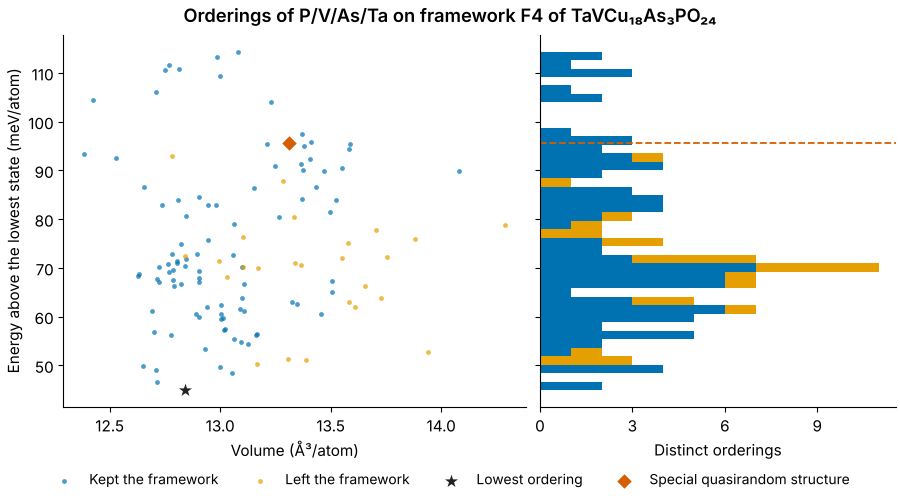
The 120 distinct orderings of P/V/As/Ta in the 48-atom cell of framework F4 lie from +44.9 to +114.4 meV/atom once relaxed. The special quasirandom structure lies at +95.6. The mean over all arrangements is +73.9. In 25 the atoms left the framework.
